# Isotope shifts of the vibrations: CaTi2V4O15, polymorph S12

The nominal charges in CaTi2V4O15 are Ca +2, Ti +4, V +5 and O -2.

The modes are from r²SCAN+rVV10, in our DFT code.

Changing an isotope changes the masses and leaves the force constants alone, so the shifts show which atoms each line belongs to. The dynamical matrix was built again from the force constants that were calculated for the vibrations at Γ, with each of the elements below in turn given another mass, and modes were paired by the overlap of their eigenvectors. A star marks a pair whose squared overlap is under 0.7, where the new mass mixes neighbouring modes and the shift means little. The masses are physical constants.

| Element | Usual mass (amu) | Substituted mass (amu) |
| --- | --- | --- |
| O | 15.999 | 17.999 |
| Ca | 40.078 | 43.955 |
| Ti | 47.867 | 49.945 |

| cm⁻¹ | Symmetry | O's share (%), and shift with ¹⁸O (cm⁻¹) | Ca's share (%), and shift with ⁴⁴Ca (cm⁻¹) | Ti's share (%), and shift with ⁵⁰Ti (cm⁻¹) |
| --- | --- | --- | --- | --- |
| 83.0 | B | 56, -2.81 | 1, -0.02 | 17, -0.30 |
| 88.3 | A | 87, -4.45 | 0, -0.01 | 3, -0.05 |
| 97.1 | B | 75, -4.21 | 1, -0.06 | 7, -0.14 |
| 103.0 | A | 67, -4.09 | 0, -0.01 | 3, -0.08 |
| 113.4 | A | 44, -3.06 | 9, -0.50 | 11, -0.28 |
| 126.3 | A | 60, -4.47 | 3, -0.21 | 1, -0.02 |
| 129.4 | B | 63, -5.30 | 9, -0.64 | 17, -0.50 |
| 131.4 | B | 67, -5.13 | 4, -0.23 | 4, -0.10 |
| 144.2 | B | 45, -3.42 | 16, -1.08 | 33, -0.98 |
| 150.7 | A | 85, -7.41 | 0, -0.04 | 1, -0.02 |
| 157.1 | A | 36, -3.56 | 31, -2.34 | 14, -0.48 |
| 165.9 | B | 78, -7.73 | 8, -0.70 | 6, -0.23 |
| 181.0 | A | 70, -7.39 | 8, -0.61 | 13, -0.51 |
| 186.5 | B | 67, -7.40 | 13, -1.25 | 4, -0.16 |
| 206.7 | B | 37, -4.41 | 33, -2.95 | 16, -0.69 |
| 214.2 | B | 45, -5.55 | 1, -0.18 | 49, -2.23 |
| 214.8 | A | 75, -9.50 | 14, -1.44 | 1, -0.03 |
| 221.9 | A | 81, -10.34 | 3, -0.26 | 12, -0.62 |
| 225.3 | B | 49, -6.74 | 39, -4.39 | 3, -0.11 |
| 241.5 | B | 70, -9.37 | 20, -1.88 | 4, -0.22 |
| 246.9 | A | 55, -7.94 | 1, -0.18 | 31, -1.66 |
| 251.1 | A | 65, -9.84 | 10, -1.08 | 6, -0.27 |
| 257.7 | B | 66, -9.83 | 7, -0.73 | 2, -0.11 |
| 264.2 | A | 61, -9.30 | 5, -0.54 | 8, -0.47 |
| 276.6 | A | 74, -11.13 | 6, -0.61 | 15, -0.85 |
| 279.6 | B | 68, -10.87 | 10, -1.20 | 4, -0.25 |
| 297.8 | B | 64, -11.29 | 7, -0.88 | 9, -0.58 |
| 307.8 | A | 61, -11.28 | 0, -0.02 | 11, -0.77 |
| 319.1 | A | 81, -14.86 | 1, -0.07 | 7, -0.49 |
| 322.6 | B | 90, -16.85 | 2, -0.27 | 3, -0.19 |
| 335.8 | B | 72, -13.99 | 0, -0.03 | 3, -0.20 |
| 340.8 | A | 69, -13.65 | 0, 0.00 | 22, -1.53 |
| 345.3 | B | 87, -17.18 | 6, -0.91 | 3, -0.23 |
| 355.9 | A | 92, -18.94 | 0, 0.00 | 2, -0.25 |
| 357.1 | A | 74, -15.00 | 0, -0.05 | 9, -0.59 |
| 357.3 | B | 86, -18.03 | 0, -0.06 | 7, -0.60 |
| 366.8 | B | 80, -16.62 | 2, -0.30 | 9, -0.75 |
| 376.4 | B | 69, -14.94 | 1, -0.14 | 5, -0.42 |
| 384.0 | A | 81, -18.06 | 0, 0.00 | 9, -0.80 |
| 411.3 | B | 64, -16.12 | 2, -0.43 | 24, -2.15 |
| 416.7 | A | 76, -18.30 | 0, -0.01 | 13, -1.19 |
| 423.0 | B | 77, -17.48 | 1, -0.17 | 16, -1.28 |
| 423.1 | A | 86, -20.68 | 0, -0.01 | 7, -0.61 |
| 430.4 | A | 80, -19.92 | 0, -0.01 | 6, -0.60 |
| 434.2 | B | 80, -19.15 | 0, -0.01 | 9, -0.65 |
| 457.7 | A | 34, -7.49 | 0, -0.01 | 65, -5.98 |
| 559.3 | B | 44, -13.90 | 1, -0.18 | 4, -0.48 |
| 572.6 | A | 46, -15.06 | 0, -0.01 | 2, -0.17 |
| 655.2 | B | 82, -30.61 | 0, 0.00 | 2, -0.21 |
| 714.9 | A | 68, -27.70 | 0, 0.00 | 3, -0.39 |
| 724.2 | B | 64, -26.19 | 0, -0.01 | 2, -0.26 |
| 736.1 | A | 64, -26.35 | 0, -0.02 | 2, -0.35 |
| 753.8 | A | 64, -26.89 | 0, 0.00 | 2, -0.28 |
| 754.1 | B | 67, -28.65 | 0, -0.03 | 1, -0.22 |
| 760.4 | B | 65, -27.47 | 0, 0.00 | 1, -0.17 |
| 835.7 | A | 66, -31.30 | 0, -0.01 | 3, -0.47 |
| 862.4 | B | 82, -40.56 | 0, -0.11 | 0, -0.07 |
| 913.2 | A | 88, -46.29 | 0, -0.02 | 1, -0.26 |
| 938.4 | B | 92, -49.39 | 0, -0.01 | 1, -0.14 |
| 985.4 | B | 84, -47.05 | 0, 0.00 | 1, -0.13 |
| 987.1 | A | 89, -51.10 | 0, 0.00 | 1, -0.16 |
| 990.2 | A | 80, -43.21 | 0, -0.01 | 0, -0.01 |
| 1030.5 | B | 81, -47.25 | 0, -0.09 | 2, -0.45 |

For a small change of mass, or a mode that the element dominates, and unless the mode mixes with a near one of its own symmetry, a shift is close to ω[√(1 − s(1 − m/m′)) − 1], where m and m′ are the two masses and s is the element's share of the kinetic energy. That is exact for a diatomic molecule, and for any mode to first order in the change of mass. For the mode at 987 cm⁻¹ (A) with ¹⁸O that is 987.1 × [√(1 − 0.895 × 0.1111) − 1] = -50.36 cm⁻¹, against -51.10 from the whole matrix. The shifts are harmonic, and leave out the change of volume and the disorder of a mixture of isotopes.

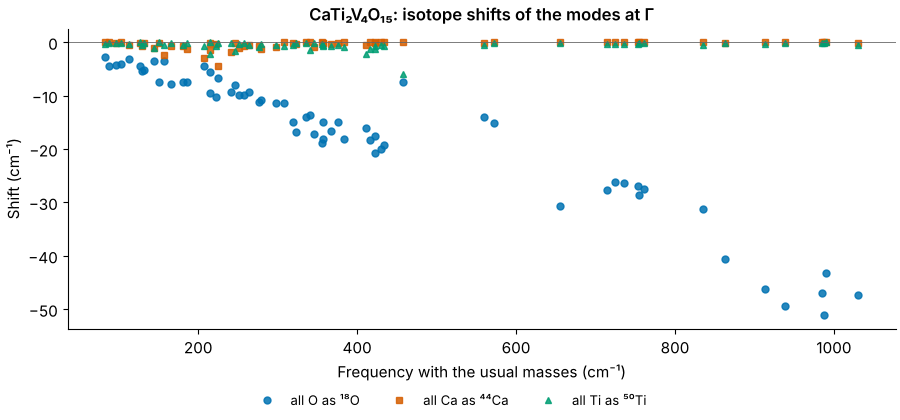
How far each real mode at Γ of polymorph S12 of CaTi2V4O15 moves when all atoms of one element are given another isotope's mass.
